# Absorption with the atoms in motion: Dy5Al2N3F12, polymorph S1

The nominal charges in Dy5Al2N3F12 are Dy +3, Al +3, N -3 and F -1.

## Absorption with the atoms in motion, of Dy5Al2N3F12 in polymorph S1

Structure: S1 (P1), 44 atoms

Displacing a supercell's atoms lets light drive transitions that the static crystal forbids, by momentum or by symmetry, and it shifts and smears the allowed ones. So the independent-particle spectrum of the main supercell of 132 atoms, from the calculation of the gap against temperature, is compared at rest and as displaced for 300 K. Each is VASP's, in r²SCAN+rVV10 at the held density, on a 3×2×2 mesh of 6 distinct wave vectors, with Gaussians of 0.1 eV. It is used up to 7.04 eV, within which the empty bands cover every transition. The density comes from one wave vector and the mesh need not have the crystal's symmetry, so directions that should be alike can differ a little.

### At rest

The least gap on the mesh is 4.3492 eV. VASP printed these diagonal components:

```
  frequency dependent IMAGINARY DIELECTRIC FUNCTION (independent particle, no local field effects) density-density
     E(ev)      X         Y         Z
    3.500000    0.000000    0.000000    0.000000
    3.600000    0.000000    0.000000    0.000000
    3.700000    0.000000    0.000000    0.000000
    3.800000    0.000000    0.000000    0.000000
    3.900000    0.000000    0.000000    0.000000
    4.000000    0.000000    0.000000    0.000000
    4.100000    0.000003    0.000001    0.000004
    4.200000    0.000569    0.000159    0.000339
    4.300000    0.016627    0.004860    0.004817
    4.400000    0.078108    0.023108    0.014915
    4.500000    0.064787    0.018761    0.032561
    4.600000    0.064154    0.018024    0.040410
    4.700000    0.198768    0.083954    0.037777
    4.800000    0.208654    0.318917    0.096003
    4.900000    0.216502    0.925487    0.105007
    5.000000    0.299085    1.450948    0.178937
    5.100000    0.405377    1.336293    0.297964
    5.200000    0.495420    0.747286    0.393714
    5.300000    0.657315    0.654769    0.539929
    5.400000    0.884787    0.793106    0.767419
    5.500000    1.090437    0.935464    0.850757
    5.600000    1.350815    1.317699    0.836256
    5.700000    1.424595    1.447962    1.089274
    5.800000    1.594479    1.454349    1.100645
    5.900000    1.780792    1.540941    1.200356
    6.000000    1.543035    1.541867    1.252953
    6.100000    1.346673    1.540465    1.460873
    6.200000    1.304946    1.517054    1.817147
    6.300000    1.494920    1.556340    2.055902
    6.400000    1.584118    1.576375    2.288146
    6.500000    1.655788    1.655388    2.564684
    6.600000    1.884464    1.884410    2.303131
    6.700000    2.077097    1.825035    2.185814
    6.800000    2.288516    1.837606    2.340726
    6.900000    2.418810    1.984238    2.454592
    7.000000    2.375815    1.874303    2.439016
```

### At 300 K, pattern 1, forward

The least gap on the mesh is 3.7614 eV. VASP printed these diagonal components:

```
  frequency dependent IMAGINARY DIELECTRIC FUNCTION (independent particle, no local field effects) density-density
     E(ev)      X         Y         Z
    3.500000    0.000018    0.000009    0.000001
    3.600000    0.001337    0.000690    0.000072
    3.700000    0.014959    0.007633    0.000888
    3.800000    0.027104    0.013542    0.002483
    3.900000    0.017648    0.008709    0.006488
    4.000000    0.026299    0.014865    0.017965
    4.100000    0.045355    0.033563    0.042384
    4.200000    0.089196    0.056130    0.077071
    4.300000    0.139492    0.126049    0.083429
    4.400000    0.138799    0.286540    0.092267
    4.500000    0.182169    0.434885    0.112637
    4.600000    0.281264    0.574173    0.144249
    4.700000    0.356428    0.633242    0.190496
    4.800000    0.444315    0.697009    0.260519
    4.900000    0.551997    0.789841    0.372140
    5.000000    0.633403    0.813803    0.455838
    5.100000    0.722403    0.880526    0.551446
    5.200000    0.840336    1.041762    0.709566
    5.300000    0.957411    1.174619    0.824007
    5.400000    1.085370    1.293516    0.939577
    5.500000    1.225210    1.416539    1.018722
    5.600000    1.358752    1.464479    1.089331
    5.700000    1.364930    1.460333    1.163406
    5.800000    1.382739    1.547261    1.294139
    5.900000    1.446898    1.521518    1.503746
    6.000000    1.486995    1.543929    1.595963
    6.100000    1.552035    1.663218    1.651006
    6.200000    1.592344    1.700136    1.829419
    6.300000    1.600659    1.594430    2.014893
    6.400000    1.735903    1.562965    2.168920
    6.500000    1.893309    1.692493    2.209430
    6.600000    2.034658    1.755758    2.253420
    6.700000    2.122776    1.786374    2.261846
    6.800000    2.070079    1.854258    2.194840
    6.900000    1.992562    1.858037    2.200328
    7.000000    1.966476    1.850192    2.252009
```

### At 300 K, pattern 1, reversed

The least gap on the mesh is 3.8918 eV. VASP printed these diagonal components:

```
  frequency dependent IMAGINARY DIELECTRIC FUNCTION (independent particle, no local field effects) density-density
     E(ev)      X         Y         Z
    3.500000    0.000000    0.000000    0.000000
    3.600000    0.000002    0.000002    0.000000
    3.700000    0.000302    0.000314    0.000014
    3.800000    0.006282    0.006581    0.000287
    3.900000    0.021347    0.023472    0.001817
    4.000000    0.020574    0.026797    0.007640
    4.100000    0.030684    0.051418    0.018596
    4.200000    0.061128    0.115771    0.039917
    4.300000    0.072633    0.150035    0.043899
    4.400000    0.066687    0.177279    0.051111
    4.500000    0.149758    0.196960    0.065940
    4.600000    0.225518    0.337116    0.088951
    4.700000    0.237529    0.506184    0.109777
    4.800000    0.261455    0.636855    0.178946
    4.900000    0.290138    0.724296    0.244607
    5.000000    0.399228    0.779337    0.343558
    5.100000    0.513345    0.808526    0.508679
    5.200000    0.652126    0.949204    0.606705
    5.300000    0.765431    1.090665    0.717711
    5.400000    0.848052    1.150930    0.956756
    5.500000    0.973192    1.259232    1.092389
    5.600000    1.150827    1.340577    1.191669
    5.700000    1.375546    1.386513    1.237938
    5.800000    1.457085    1.434766    1.201893
    5.900000    1.548309    1.483874    1.255032
    6.000000    1.717156    1.567032    1.403164
    6.100000    1.877397    1.658697    1.570903
    6.200000    1.811656    1.669534    1.829788
    6.300000    1.736589    1.653622    2.098100
    6.400000    1.751133    1.564533    2.239439
    6.500000    1.798818    1.627021    2.311193
    6.600000    1.911037    1.705385    2.320737
    6.700000    2.069323    1.710551    2.373644
    6.800000    2.148624    1.743751    2.366945
    6.900000    2.103034    1.706526    2.309403
    7.000000    2.035852    1.706317    2.302712
```

### At 300 K, pattern 2, forward

The least gap on the mesh is 3.9430 eV. VASP printed these diagonal components:

```
  frequency dependent IMAGINARY DIELECTRIC FUNCTION (independent particle, no local field effects) density-density
     E(ev)      X         Y         Z
    3.500000    0.000000    0.000000    0.000000
    3.600000    0.000000    0.000000    0.000000
    3.700000    0.000009    0.000004    0.000005
    3.800000    0.000616    0.000228    0.000288
    3.900000    0.009632    0.001870    0.002811
    4.000000    0.038866    0.005744    0.010432
    4.100000    0.061338    0.027213    0.026569
    4.200000    0.069162    0.075069    0.038454
    4.300000    0.067514    0.118330    0.060034
    4.400000    0.112099    0.204920    0.104867
    4.500000    0.190952    0.410172    0.130243
    4.600000    0.218823    0.579707    0.146342
    4.700000    0.264559    0.647339    0.220055
    4.800000    0.331866    0.695950    0.281816
    4.900000    0.401241    0.724698    0.325970
    5.000000    0.533052    0.763215    0.413795
    5.100000    0.628457    0.772735    0.470115
    5.200000    0.693282    0.804731    0.521332
    5.300000    0.765090    0.952382    0.574066
    5.400000    0.881156    1.156707    0.696846
    5.500000    1.032689    1.195262    0.946540
    5.600000    1.242977    1.255553    1.266967
    5.700000    1.358626    1.415171    1.286431
    5.800000    1.398106    1.550017    1.297552
    5.900000    1.531417    1.611831    1.469237
    6.000000    1.552806    1.597576    1.569585
    6.100000    1.529874    1.586223    1.654848
    6.200000    1.532782    1.585251    1.775091
    6.300000    1.589172    1.596815    1.910973
    6.400000    1.637466    1.588115    2.005919
    6.500000    1.729089    1.691350    2.197894
    6.600000    1.843543    1.848464    2.316391
    6.700000    1.943203    1.898199    2.338418
    6.800000    2.052352    1.895528    2.344099
    6.900000    2.100003    1.909921    2.216108
    7.000000    2.109855    1.834606    2.089450
```

### At 300 K, pattern 2, reversed

The least gap on the mesh is 4.0765 eV. VASP printed these diagonal components:

```
  frequency dependent IMAGINARY DIELECTRIC FUNCTION (independent particle, no local field effects) density-density
     E(ev)      X         Y         Z
    3.500000    0.000000    0.000000    0.000000
    3.600000    0.000000    0.000000    0.000000
    3.700000    0.000000    0.000000    0.000000
    3.800000    0.000001    0.000000    0.000001
    3.900000    0.000157    0.000055    0.000158
    4.000000    0.003071    0.001146    0.002752
    4.100000    0.015718    0.007442    0.010879
    4.200000    0.044883    0.027089    0.027634
    4.300000    0.068953    0.046145    0.035208
    4.400000    0.109162    0.105692    0.043462
    4.500000    0.185807    0.249913    0.066762
    4.600000    0.239063    0.397824    0.100847
    4.700000    0.242736    0.527720    0.142832
    4.800000    0.317688    0.638709    0.164875
    4.900000    0.468621    0.704159    0.229942
    5.000000    0.578658    0.764412    0.333996
    5.100000    0.682625    0.964169    0.439939
    5.200000    0.818189    1.056362    0.551812
    5.300000    0.969394    0.929238    0.648672
    5.400000    1.144281    1.020701    0.777612
    5.500000    1.283223    1.221510    0.940487
    5.600000    1.411438    1.434205    1.172797
    5.700000    1.535976    1.491796    1.178619
    5.800000    1.635625    1.485391    1.221975
    5.900000    1.639963    1.465668    1.343876
    6.000000    1.613288    1.479575    1.565177
    6.100000    1.622528    1.545813    1.777126
    6.200000    1.663795    1.561393    1.887934
    6.300000    1.766613    1.612073    2.046631
    6.400000    1.808540    1.667341    2.235909
    6.500000    1.916945    1.743529    2.282896
    6.600000    2.053957    1.763249    2.260030
    6.700000    2.099704    1.789679    2.386517
    6.800000    2.088745    1.887956    2.469143
    6.900000    2.078861    1.924292    2.398877
    7.000000    2.008861    1.888965    2.341214
```

### The onset and the weight

VASP's data file has the same curves more finely. Averaged over the three directions, over steps of 0.02 eV, and over each pair of arrangements, they are:

```
E (eV), at rest, pattern 1, pattern 2
3.56 0.0000 0.0001 0.0000
3.58 0.0000 0.0002 0.0000
3.60 0.0000 0.0004 0.0000
3.62 0.0000 0.0007 0.0000
3.64 0.0000 0.0012 0.0000
3.66 0.0000 0.0019 0.0000
3.68 0.0000 0.0029 0.0000
3.70 0.0000 0.0040 0.0000
3.72 0.0000 0.0053 0.0000
3.74 0.0000 0.0065 0.0000
3.76 0.0000 0.0077 0.0000
3.78 0.0000 0.0086 0.0001
3.80 0.0000 0.0094 0.0002
3.82 0.0000 0.0100 0.0004
3.84 0.0000 0.0107 0.0006
3.86 0.0000 0.0115 0.0010
3.88 0.0000 0.0123 0.0016
3.90 0.0000 0.0132 0.0025
3.92 0.0000 0.0142 0.0035
3.94 0.0000 0.0152 0.0049
3.96 0.0000 0.0162 0.0064
3.98 0.0000 0.0175 0.0083
4.00 0.0000 0.0191 0.0103
4.02 0.0000 0.0212 0.0126
4.04 0.0000 0.0239 0.0152
4.06 0.0000 0.0274 0.0180
4.08 0.0000 0.0318 0.0212
4.10 0.0000 0.0371 0.0249
4.12 0.0000 0.0433 0.0289
4.14 0.0000 0.0503 0.0334
4.16 0.0001 0.0579 0.0380
4.18 0.0002 0.0656 0.0426
4.20 0.0004 0.0732 0.0470
4.22 0.0008 0.0801 0.0510
4.24 0.0016 0.0864 0.0547
4.26 0.0031 0.0921 0.0581
4.28 0.0054 0.0974 0.0618
4.30 0.0089 0.1026 0.0661
4.32 0.0136 0.1081 0.0717
4.34 0.0195 0.1141 0.0790
4.36 0.0261 0.1206 0.0884
4.38 0.0328 0.1277 0.0998
4.40 0.0386 0.1355 0.1135
4.42 0.0427 0.1440 0.1292
4.44 0.0446 0.1534 0.1467
4.46 0.0442 0.1641 0.1657
4.48 0.0419 0.1764 0.1856
4.50 0.0387 0.1905 0.2056
4.52 0.0355 0.2063 0.2247
4.54 0.0334 0.2235 0.2420
4.56 0.0332 0.2411 0.2570
4.58 0.0356 0.2586 0.2696
4.60 0.0411 0.2751 0.2804
4.62 0.0496 0.2902 0.2904
4.64 0.0610 0.3036 0.3009
4.66 0.0749 0.3159 0.3127
4.68 0.0904 0.3274 0.3262
4.70 0.1069 0.3390 0.3409
4.72 0.1238 0.3513 0.3559
4.74 0.1413 0.3649 0.3702
4.76 0.1602 0.3799 0.3830
4.78 0.1820 0.3961 0.3945
4.80 0.2082 0.4132 0.4052
4.82 0.2399 0.4305 0.4162
4.84 0.2773 0.4475 0.4285
4.86 0.3200 0.4640 0.4426
4.88 0.3667 0.4799 0.4586
4.90 0.4157 0.4955 0.4758
4.92 0.4656 0.5108 0.4936
4.94 0.5147 0.5259 0.5115
4.96 0.5618 0.5409 0.5292
4.98 0.6050 0.5558 0.5468
5.00 0.6425 0.5709 0.5646
5.02 0.6722 0.5865 0.5828
5.04 0.6918 0.6032 0.6015
5.06 0.6999 0.6214 0.6207
5.08 0.6955 0.6417 0.6402
5.10 0.6793 0.6643 0.6596
5.12 0.6536 0.6892 0.6787
5.14 0.6225 0.7159 0.6968
5.16 0.5909 0.7439 0.7135
5.18 0.5641 0.7722 0.7281
5.20 0.5462 0.7999 0.7409
5.22 0.5398 0.8264 0.7521
5.24 0.5452 0.8514 0.7629
5.26 0.5614 0.8753 0.7747
5.28 0.5862 0.8985 0.7889
5.30 0.6176 0.9217 0.8067
5.32 0.6537 0.9453 0.8287
5.34 0.6930 0.9697 0.8545
5.36 0.7341 0.9948 0.8836
5.38 0.7754 1.0203 0.9146
5.40 0.8149 1.0457 0.9462
5.42 0.8508 1.0706 0.9775
5.44 0.8820 1.0949 1.0082
5.46 0.9089 1.1186 1.0387
5.48 0.9335 1.1416 1.0700
5.50 0.9592 1.1642 1.1035
5.52 0.9894 1.1864 1.1400
5.54 1.0263 1.2080 1.1794
5.56 1.0702 1.2287 1.2204
5.58 1.1188 1.2481 1.2605
5.60 1.1680 1.2658 1.2969
5.62 1.2136 1.2818 1.3269
5.64 1.2522 1.2961 1.3491
5.66 1.2823 1.3090 1.3636
5.68 1.3045 1.3207 1.3722
5.70 1.3204 1.3314 1.3778
5.72 1.3324 1.3416 1.3831
5.74 1.3428 1.3516 1.3905
5.76 1.3535 1.3622 1.4012
5.78 1.3665 1.3737 1.4152
5.80 1.3835 1.3864 1.4315
5.82 1.4056 1.4002 1.4489
5.84 1.4323 1.4148 1.4662
5.86 1.4612 1.4298 1.4824
5.88 1.4877 1.4448 1.4971
5.90 1.5066 1.4599 1.5102
5.92 1.5140 1.4756 1.5218
5.94 1.5083 1.4923 1.5322
5.96 1.4917 1.5106 1.5422
5.98 1.4689 1.5307 1.5523
6.00 1.4463 1.5525 1.5631
6.02 1.4294 1.5753 1.5746
6.04 1.4217 1.5984 1.5867
6.06 1.4238 1.6211 1.5985
6.08 1.4341 1.6424 1.6096
6.10 1.4495 1.6621 1.6193
6.12 1.4670 1.6799 1.6279
6.14 1.4851 1.6962 1.6360
6.16 1.5035 1.7113 1.6447
6.18 1.5235 1.7255 1.6550
6.20 1.5466 1.7387 1.6679
6.22 1.5739 1.7508 1.6833
6.24 1.6049 1.7613 1.7007
6.26 1.6381 1.7699 1.7190
6.28 1.6713 1.7769 1.7369
6.30 1.7021 1.7831 1.7536
6.32 1.7294 1.7895 1.7686
6.34 1.7528 1.7974 1.7823
6.36 1.7738 1.8079 1.7954
6.38 1.7943 1.8213 1.8090
6.40 1.8164 1.8373 1.8240
6.42 1.8415 1.8549 1.8411
6.44 1.8698 1.8729 1.8605
6.46 1.9001 1.8904 1.8818
6.48 1.9303 1.9068 1.9043
6.50 1.9584 1.9220 1.9269
6.52 1.9824 1.9366 1.9485
6.54 2.0013 1.9512 1.9683
6.56 2.0144 1.9662 1.9857
6.58 2.0217 1.9815 2.0009
6.60 2.0238 1.9968 2.0142
6.62 2.0220 2.0113 2.0265
6.64 2.0188 2.0245 2.0384
6.66 2.0173 2.0361 2.0506
6.68 2.0202 2.0459 2.0631
6.70 2.0298 2.0540 2.0759
6.72 2.0466 2.0602 2.0886
6.74 2.0696 2.0643 2.1003
6.76 2.0968 2.0663 2.1103
6.78 2.1260 2.0658 2.1180
6.80 2.1556 2.0629 2.1228
6.82 2.1848 2.0579 2.1244
6.84 2.2133 2.0512 2.1230
6.86 2.2406 2.0435 2.1190
6.88 2.2655 2.0356 2.1127
6.90 2.2854 2.0284 2.1046
6.92 2.2975 2.0226 2.0950
6.94 2.2990 2.0189 2.0842
6.96 2.2880 2.0173 2.0722
6.98 2.2643 2.0176 2.0592
7.00 2.2292 2.0189 2.0455
7.02 2.1859 2.0206 2.0317
```

Each is summed from zero, a row standing for 0.01 eV on either side, and the table gives the photon energy by which the area reaches each value. Areas are used since the mesh leaves spikes in the curve itself.

| Area under ε₂ from zero (eV) | Reached at rest by (eV) | At 300 K, pattern 1 (eV) | At 300 K, pattern 2 (eV) | Shift (meV) |
| --- | --- | --- | --- | --- |
| 0.01 | 4.589 | 4.176 | 4.275 | −364 ± 50 |
| 0.03 | 4.786 | 4.382 | 4.469 | −360 ± 44 |
| 0.1 | 4.973 | 4.693 | 4.724 | −264 ± 16 |
| 0.3 | 5.297 | 5.100 | 5.121 | −186 ± 11 |
| 1 | 5.917 | 5.759 | 5.788 | −143 ± 14 |
| 3 | 6.998 | 6.883 | 6.898 | −108 ± 7 |

The area in each window, in eV, shows how the motion changes the absorption there.

| Window (eV) | At rest | At 300 K |
| --- | --- | --- |
| 3.5 to 4.0 | 0.0000 | 0.0021 ± 0.0014 |
| 4.0 to 4.5 | 0.0069 | 0.0400 ± 0.0048 |
| 4.5 to 5.0 | 0.1097 | 0.1896 ± 0.0008 |
| 5.0 to 5.5 | 0.3463 | 0.4138 ± 0.0158 |
| 5.5 to 6.0 | 0.6601 | 0.6880 ± 0.0079 |
| 6.0 to 6.5 | 0.8197 | 0.8683 ± 0.0078 |
| 6.5 to 7.0 | 1.0616 | 1.0218 ± 0.0101 |

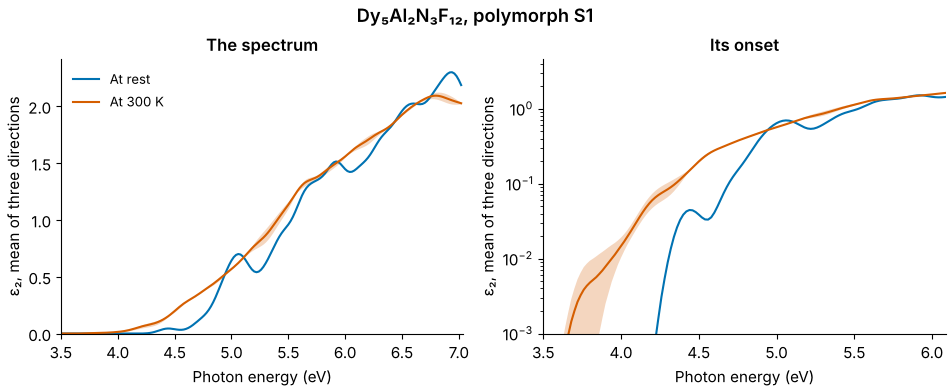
The imaginary part of the permittivity in a supercell of 132 atoms, at rest and displaced as at 300 K, on a linear and a logarithmic scale. The shading spans the two pairs of arrangements. Both curves have the same Gaussian smearing of 0.1 eV.

### Limits

The mesh's least gap at rest is 4.35 eV, against 4.19 eV at the wave vectors where the gap's shift is followed. A mesh this coarse can leave false peaks in either curve, and no finer one was tried.

The smallest areas can follow the smearing's tail and each arrangement's outermost levels, whose least gaps on the mesh are 3.76, 3.89, 3.94 and 4.08 eV. Those depend on the supercell's size, so these shifts aren't the gap's.

Electrons and holes don't interact, the gap is that of r²SCAN+rVV10, and spin–orbit coupling, thermal expansion and polar waves longer than the supercell are left out.

The bars are half the difference between two pairs of arrangements, and at least one in the last digit. They cover sampling alone, and two pairs can agree by chance.

The displacements are those of PET-MAD's harmonic phonons, and DFT's restoring work on them is 1.17 times the harmonic one.

### Wall time and hardware

VASP, r²SCAN+rVV10, self-consistent density and optical spectrum of a supercell of 132 atoms: 68 min of wall time in one run, on 60 virtual x86-64 CPUs of shared hosts, with one rank on each or on every other one
VASP, r²SCAN+rVV10, self-consistent density and optical spectrum of a supercell of 132 atoms: a median of 39 min of wall time each (35 to 50 over 4 runs, to the nearest minute), on 16 virtual x86-64 CPUs of shared hosts
